# Growing a film: the amorphous limit and substrates: Mg3Ga2B4O12, polymorph F2

The nominal charges in Mg3Ga2B4O12 are Mg +2, Ga +3, B +3 and O -2.

Five copies of S1, of 105 atoms each, were melted in the learned potential at 3200 K, which is superheated and no melting point, and held there for 8 ps. Each liquid was relaxed as it stood, and also cooled from 2400 to 640 K at 55 K/ps and then relaxed.

To melt it, the crystal was expanded and heated in steps. The slowest element's mean square displacement in each step, as the median of the five, and then in each held liquid over its second half:
```
1200 K  0.11 Å²
1600 K  0.15 Å²
2000 K  0.39 Å²
2500 K  1.11 Å²
3200 K  5.89 Å²
in the liquids: 11.0 8.7 10.8 12.1 12.2 Å²
```

Energies in meV/atom at 0 K. Strongest Bragg peak (S1 has 1.00; above 0.5 not counted as a glass). Share of the nominal anions bonded to another one.
```
melt  quench   E - E(S1)  V/V(S1)  Bragg peak  paired anions
   1  at once     +160.6     1.12        0.13           0.00
   2  at once     +170.1     1.11        0.19           0.00
   3  at once     +144.2     1.12        0.15           0.00
   4  at once     +149.0     1.14        0.16           0.00
   5  at once     +172.6     1.10        0.13           0.00
   1  cooled      +101.9     1.14        0.22           0.00
   2  cooled      +111.2     1.10        0.12           0.00
   3  cooled      +111.0     1.16        0.15           0.00
   4  cooled      +111.9     1.13        0.14           0.00
   5  cooled      +113.6     1.11        0.17           0.00
at once: 5 glasses, lowest +144.2, mean +159.3, standard deviation 12.5
cooled: 5 glasses, lowest +101.9, mean +109.9, standard deviation 4.6
```

The samples are small and were cooled in picoseconds, so a real amorphous film would lie lower, and the limit is an upper bound. The standard deviation is between melts, and leaves out the error of the potential. Only lattices were compared, with nothing calculated of the interface or of reactions at it. Matches in large cells often arise by chance.

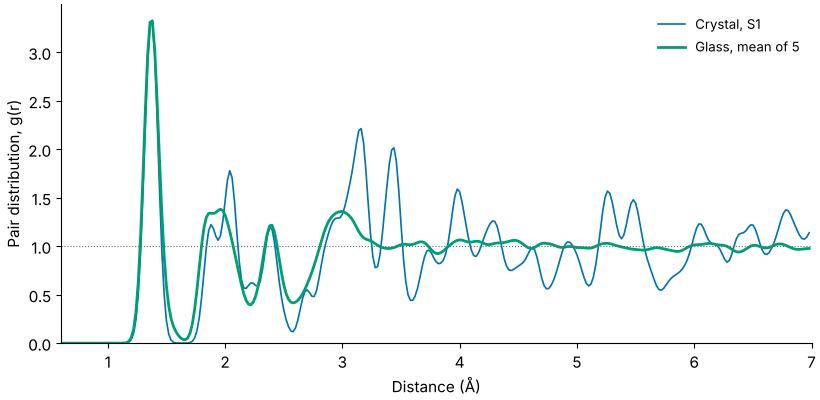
The pair distribution of all atoms in S1 and in the cooled glasses, broadened by 0.05 Å.

Each close polymorph's matches follow. Planes are indexed in the conventional cell on the first line, and a positive strain stretches the film.

```
F2: P-3, a b c 4.669 4.669 9.761, angles 90.0 90.0 120.0, from DFT, at this ordering's positions with shared sites taken as one
substrate  face        film plane  cells, film:substrate  area (Å²)  film's strains (%)
CdTe       (1 1 1)     (0 0 1)                       1:1       18.4  -1.21 -1.21
Al2O3      (0 0 0 1)   (0 0 1)                       1:1       19.5  +1.72 +1.72
MgF2       (1 1 0)     (1 0 2)                       2:6      118.1  +2.53 -2.67
substrates that match: 3 of 29
```

```
F1: C2/m, a b c 17.978 3.163 7.647, angles 90.0 107.7 90.0, from DFT, at this ordering's positions with shared sites taken as one
substrate  face        film plane  cells, film:substrate  area (Å²)  film's strains (%)
AlN        (0 0 0 1)   (2 0 1)                       1:5       41.7  -0.19 -1.93
SiC        (0 0 0 1)   (2 0 1)                       1:5       40.9  -1.08 -2.80
ZnO        (0 0 0 1)   (1 0 -1)                      1:6       54.2  +2.16 -2.77
LiF        (0 0 1)     (2 0 -1)                      2:8       63.3  +2.68 -1.35
BaF2       (1 1 0)     (1 0 -1)                      2:4      107.5  +1.00 -2.52
TiO2       (1 1 0)     (1 0 -1)                      2:6      114.8  +2.55 +2.47
substrates that match: 6 of 29
```

```
F3: P-1, a b c 3.119 7.619 8.721, angles 78.8 79.9 84.0, from DFT, at this ordering's positions with shared sites taken as one
substrate  face        film plane  cells, film:substrate  area (Å²)  film's strains (%)
SiC        (0 0 0 1)   (0 1 2)                       1:6       49.1  -0.29 -1.47
LiF        (0 0 1)     (0 0 1)                       2:6       47.5  +1.49 -1.09
AlN        (0 0 0 1)   (0 1 2)                       1:6       50.0  +0.60 -0.59
KCl        (0 0 1)     (0 1 2)                       2:5       97.0  -0.12 -2.80
MgF2       (1 1 0)     (0 1 2)                       2:5       98.4  +1.39 -2.86
substrates that match: 5 of 29
```

```
S17: P-1, a b c 3.097 7.605 25.500, angles 85.2 87.7 82.5, from DFT
substrate  face        film plane  cells, film:substrate  area (Å²)  film's strains (%)
MgF2       (1 1 0)     (0 1 1)                       1:4       78.8  +0.02 -2.18
SiC        (0 0 0 1)   (0 1 1)                      1:10       81.8  +2.44 -0.76
AlN        (0 0 0 1)   (0 1 -1)                     1:10       83.3  +1.62 -2.49
substrates that match: 3 of 29
```

```
S22: P-1, a b c 3.068 7.583 8.551, angles 83.6 89.2 80.9, from DFT
substrate  face        film plane  cells, film:substrate  area (Å²)  film's strains (%)
BaF2       (1 1 0)     (0 1 0)                       2:2       53.8  +2.27 +0.21
SiC        (0 0 0 1)   (0 1 1)                       2:8       65.5  +1.95 -2.45
AlN        (0 0 0 1)   (0 1 1)                       2:8       66.6  +2.86 -1.58
LiF        (0 0 1)     (0 2 1)                      2:14      110.7  +2.71 -1.84
substrates that match: 4 of 29
```

```
S25: P-1, a b c 3.058 7.596 8.859, angles 73.7 89.0 81.0, from DFT
substrate  face        film plane  cells, film:substrate  area (Å²)  film's strains (%)
SiC        (0 0 0 1)   (0 1 -1)                      1:5       40.9  +1.83 +0.12
AlN        (0 0 0 1)   (0 1 -1)                      1:5       41.7  +2.74 +1.02
BaF2       (1 1 0)     (0 1 0)                       2:2       53.8  +1.12 -1.85
MgF2       (1 1 0)     (0 1 -1)                      2:4       78.8  -0.22 -1.65
substrates that match: 4 of 29
```

```
S13: P-1, a b c 3.136 10.477 18.856, angles 80.6 86.7 82.6, from DFT
substrate  face        film plane  cells, film:substrate  area (Å²)  film's strains (%)
AlN        (0 0 0 1)   (0 1 0)                       1:7       58.3  +0.74 -1.95
SiC        (0 0 0 1)   (0 1 0)                       1:7       57.3  -0.16 -2.82
substrates that match: 2 of 29
```

Those substrates' conventional cells, in Å, as relaxed in r²SCAN+rVV10:
```
CdTe     F-43m     6.523 6.523 6.523
Al2O3    R-3c      4.750 4.750 12.962
MgF2     P4_2/mnm  4.595 4.595 3.030
AlN      P6_3mc    3.101 3.101 4.969
SiC      P6_3mc    3.074 3.074 10.063
ZnO      P6_3mc    3.231 3.231 5.201
LiF      Fm-3m     3.977 3.977 3.977
BaF2     Fm-3m     6.166 6.166 6.166
TiO2     P4_2/mnm  4.583 4.583 2.951
KCl      Fm-3m     6.230 6.230 6.230
```
